# The electronic properties of each polymorph of BaSrHgPbO4

The nominal charges in BaSrHgPbO4 are Ba +2, Sr +2, Hg +2, Pb +2 and O -2. A search with a learned interatomic potential found its low states, of which a few were chosen to stand for the rest. The states were relaxed in DFT (VASP 6.6.1, r²SCAN+rVV10, PAW, a cutoff of 600 eV, no spin-orbit coupling and no U), keeping their symmetry. They were picked by the potential's energies, as the lowest states of the close polymorphs and of some unlike ones, with samples of the orderings, so some low states are left out. The relaxations used a coarser k-mesh than the final energies and bands. A structure is given by its space group, its conventional cell in Å and degrees, and one atom of each site, with its Wyckoff position and fractional coordinates. Wave vectors and meshes refer to the primitive cell that was calculated, which isn't always the one printed. An atom's neighbours are those within 1.2 times the distance of its nearest, with each distance scaled by the two atoms' covalent radii, and any within the sum of those radii.

The states, with their space group (at a looser tolerance than in the listed structures), their energy in meV per atom above the lowest in DFT and in the learned potential, their volume in Å³/atom, and their r²SCAN+rVV10 gap in eV:
F1-1 (one ordering of polymorph F1), Cm: 0.0, 0.0, 19.25, 2.64 (4.13 in the hybrid)
S4 (an ordered state of polymorph S21), P1: +5.6, +2.4, 19.77, 2.69 (4.04 in the hybrid)
S6 (an ordered state), P1: +5.9, +2.6, 19.77, 2.67 (4.05 in the hybrid)
F1-3 (an ordering of polymorph F1), P1: +6.2, +6.9, 19.25, 2.61 (4.11 in the hybrid)
S20 (an ordered state), P1: +6.9, +3.9, 19.73, 2.67 (4.05 in the hybrid)
S21 (an ordered state), P1: +7.2, +3.9, 19.78, 2.69 (4.05 in the hybrid)
S30 (an ordered state of polymorph S6), P1: +7.6, +4.5, 19.74, 2.70 (4.07 in the hybrid)
S28 (an ordered state), P1: +7.7, +4.5, 19.78, 2.68 (4.04 in the hybrid)
S34 (an ordered state), P1: +7.9, +4.8, 19.77, 2.72 (4.07 in the hybrid)
S40 (an ordered state), P1: +8.1, +5.0, 19.75, 2.73 (4.11 in the hybrid)
F1-5 (an ordering of polymorph F1), P1: +8.2, +8.7, 19.31, 2.62 (4.12 in the hybrid)
S51 (an ordered state), P1: +8.6, +5.4, 19.77, 2.69 (4.06 in the hybrid)
S60 (an ordered state), P1: +8.8, +5.5, 19.76, 2.72 (4.06 in the hybrid)
S161 (an ordered state), P21: +9.3, +9.6, 18.68, 3.11 (4.65 in the hybrid)
F1-20 (an ordering of polymorph F1), P-1: +10.4, +16.2, 18.81, 2.39 (3.81 in the hybrid)
S250 (an ordered state), P-1: +14.2, +17.9, 18.03, 2.22 (3.66 in the hybrid)
S409 (an ordered state), Pm: +24.0, +25.7, 19.17, 2.51 (4.02 in the hybrid)
F1-SQS (a special quasirandom structure of polymorph F1), P1: +87.9, +95.4, 18.30, 1.93 (3.47 in the hybrid)
The hybrid's share of exact exchange is 1/ε∞. For S4, S250, S409, F1-5, F1-20, F1-3, S21, S6, S30, S51, S161, S60, S20, S34, S28 and S40 it was taken from another low structure's ε∞. Any other ordering takes its framework's.

The polymorphs in DFT, with the static energy of the lowest state calculated for each, in meV per atom above the lowest of all and then against the competing mixture:
F1: 0.0, +38.0
S21: +5.6, +43.6
S6: +5.9, +43.8
S20: +6.9, +44.9
S28: +7.7, +45.6
S34: +7.9, +45.9
S40: +8.1, +46.0
S51: +8.6, +46.5
S60: +8.8, +46.8
S161: +9.3, +47.3
S250: +14.2, +52.1
S409: +24.0, +62.0
In static DFT BaSrHgPbO4 lies 38.0 meV/atom above Ba2PbO4, Sr2PbO4 and Hg, which are DFT's lowest mixture of the solids that the potential put in a mixture at any temperature. With the potential's free energies shifted by DFT, the lowest polymorph with DFT and its free energy above the products in meV per atom are F1 at +38.5 at 100 K, F1 at +39.4 at 300 K, F1 at +39.8 at 450 K, F1 at +39.7 at 600 K and F1 at +75.5 at 900 K. On that basis, at 100, 300, 450 and 600 K BaSrHgPbO4 is unstable, and would split into Ba2PbO4, Hg and Sr2PbO4; at 900 K it is unstable, and would split into Ba2PbO4, Sr2PbO4 and Hg gas.

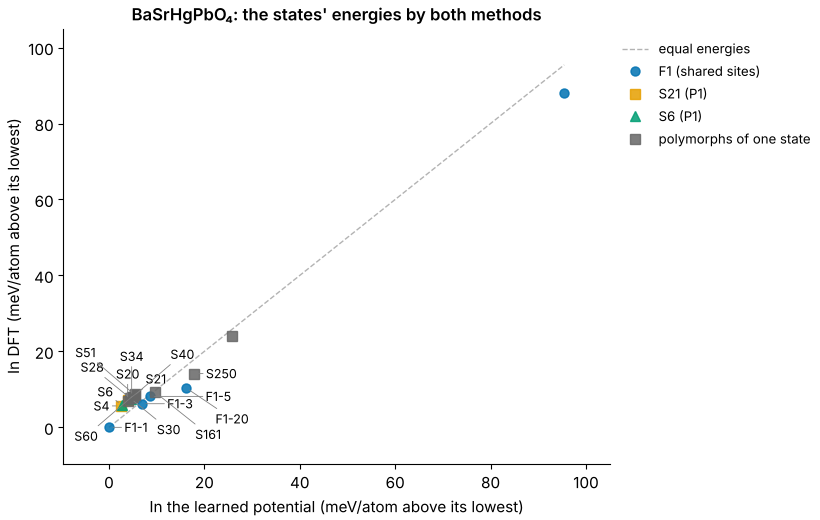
The static energies of the 18 states relaxed in r²SCAN+rVV10 against the learned potential's, by polymorph. Both put F1-1 lowest. After a common shift the two differ by 3.3 meV/atom, as a root mean square.

## Each polymorph's properties

Each polymorph has its own properties, averaged over its own orderings and no others. An ordering's share is the potential's, for all the orderings that it stands for, times the Boltzmann factor of what DFT changes in the energy of its cell. Where one ordering's DFT energy is rough, its polymorph keeps the potential's shares, and DFT moves no weight. An error of 1 meV per atom in a large cell is several kT, so DFT's shares can fall on one ordering by chance, and the average under the potential's own shares follows in brackets. The spread is that over the orderings. The polymorphs' properties are for static structures, with no thermal expansion and no shift of the gap by vibrations.

Polymorph F1 at 100 K: F1-1 100%. That is 1.0 effective orderings, and the weights are the potential's.
volume: 19.25 Å³/atom
r²SCAN+rVV10 gap: 2.635 eV
r²SCAN+rVV10 direct gap: 2.781 eV
gap in the hybrid: 4.127 eV
mean inverse hole mass: 0.30 per electron mass
mean inverse electron mass: 0.87 per electron mass
framework's ε∞: 4.46

Polymorph F1 at 200 K: F1-1 100%. That is 1.0 effective orderings, and DFT moved under 0.05% of the weight.
volume: 19.25 Å³/atom, spread 0.00 (19.25)
r²SCAN+rVV10 gap: 2.635 eV, spread 0.001 (2.635)
r²SCAN+rVV10 direct gap: 2.781 eV, spread 0.002 (2.781)
gap in the hybrid: 4.127 eV, spread 0.002 (4.127)
mean inverse hole mass: 0.30 per electron mass, spread 0.00 (0.30)
mean inverse electron mass: 0.87 per electron mass, spread 0.00 (0.87)
framework's ε∞: 4.46

Polymorph F1 at 300 K: F1-1 99%. That is 1.0 effective orderings, and DFT moved 0.8% of the weight.
volume: 19.25 Å³/atom, spread 0.02 (19.25)
r²SCAN+rVV10 gap: 2.635 eV, spread 0.011 (2.635)
r²SCAN+rVV10 direct gap: 2.779 eV, spread 0.017 (2.780)
gap in the hybrid: 4.126 eV, spread 0.015 (4.127)
mean inverse hole mass: 0.30 per electron mass, spread 0.02 (0.30)
mean inverse electron mass: 0.87 per electron mass, spread 0.00 (0.87)
framework's ε∞: 4.46

Polymorph F1 at 450 K: F1-1 87%, F1-3 8.5%, F1-20 4.5%. That is 1.3 effective orderings, and DFT moved 7.9% of the weight.
volume: 19.23 Å³/atom, spread 0.09 (19.25)
r²SCAN+rVV10 gap: 2.622 eV, spread 0.050 (2.634)
r²SCAN+rVV10 direct gap: 2.758 eV, spread 0.064 (2.775)
gap in the hybrid: 4.111 eV, spread 0.066 (4.126)
mean inverse hole mass: 0.28 per electron mass, spread 0.07 (0.30)
mean inverse electron mass: 0.87 per electron mass, spread 0.01 (0.87)
framework's ε∞: 4.46, over 87% of the weight

Polymorph F1 at 600 K: F1-1 61%, F1-3 20%, F1-20 17%, F1-5 2.0%. That is 2.3 effective orderings, and DFT moved 20% of the weight.
volume: 19.17 Å³/atom, spread 0.17 (19.25)
r²SCAN+rVV10 gap: 2.588 eV, spread 0.090 (2.630)
r²SCAN+rVV10 direct gap: 2.708 eV, spread 0.105 (2.759)
gap in the hybrid: 4.069 eV, spread 0.120 (4.122)
mean inverse hole mass: 0.22 per electron mass, spread 0.13 (0.28)
mean inverse electron mass: 0.86 per electron mass, spread 0.02 (0.87)
framework's ε∞: 4.46, over 61% of the weight

Polymorph F1 at 750 K: F1-1 38%, F1-20 33%, F1-3 25%, F1-5 3.7%. That is 3.1 effective orderings, and DFT moved 30% of the weight.
volume: 19.11 Å³/atom, spread 0.21 (19.24)
r²SCAN+rVV10 gap: 2.550 eV, spread 0.110 (2.620)
r²SCAN+rVV10 direct gap: 2.657 eV, spread 0.119 (2.735)
gap in the hybrid: 4.018 eV, spread 0.148 (4.113)
mean inverse hole mass: 0.16 per electron mass, spread 0.14 (0.26)
mean inverse electron mass: 0.85 per electron mass, spread 0.03 (0.87)
framework's ε∞: 4.46, over 38% of the weight

Polymorph F1 at 900 K: F1-20 46%, F1-3 26%, F1-1 24%, F1-5 4.9%. That is 3.0 effective orderings, and DFT moved 37% of the weight.
volume: 19.05 Å³/atom, spread 0.22 (19.22)
r²SCAN+rVV10 gap: 2.518 eV, spread 0.115 (2.605)
r²SCAN+rVV10 direct gap: 2.620 eV, spread 0.117 (2.709)
gap in the hybrid: 3.977 eV, spread 0.157 (4.095)
mean inverse hole mass: 0.12 per electron mass, spread 0.14 (0.23)
mean inverse electron mass: 0.84 per electron mass, spread 0.03 (0.87)
framework's ε∞: 4.46, over 24% of the weight

Polymorph F1 at 1050 K: F1-20 56%, F1-3 23%, F1-1 15%, F1-5 5.5%. That is 2.5 effective orderings, and DFT moved 40% of the weight.
volume: 19.00 Å³/atom, spread 0.23 (19.18)
r²SCAN+rVV10 gap: 2.494 eV, spread 0.114 (2.585)
r²SCAN+rVV10 direct gap: 2.593 eV, spread 0.111 (2.682)
gap in the hybrid: 3.944 eV, spread 0.156 (4.070)
mean inverse hole mass: 0.08 per electron mass, spread 0.14 (0.20)
mean inverse electron mass: 0.83 per electron mass, spread 0.03 (0.86)
framework's ε∞: 4.46, over 15% of the weight

Polymorph F1 at 1200 K: F1-20 65%, F1-3 20%, F1-1 10%, F1-5 5.4%. That is 2.1 effective orderings, and DFT moved 38% of the weight.
volume: 18.97 Å³/atom, spread 0.22 (19.14)
r²SCAN+rVV10 gap: 2.473 eV, spread 0.109 (2.561)
r²SCAN+rVV10 direct gap: 2.572 eV, spread 0.102 (2.655)
gap in the hybrid: 3.916 eV, spread 0.150 (4.037)
mean inverse hole mass: 0.06 per electron mass, spread 0.13 (0.16)
mean inverse electron mass: 0.83 per electron mass, spread 0.03 (0.86)
framework's ε∞: 4.46, over 10% of the weight

Polymorph F1 at 1500 K: F1-20 81%, F1-3 11%, F1-1 4.0%, F1-5 3.8%. That is 1.5 effective orderings, and DFT moved 27% of the weight.
volume: 18.89 Å³/atom, spread 0.18 (19.02)
r²SCAN+rVV10 gap: 2.436 eV, spread 0.089 (2.497)
r²SCAN+rVV10 direct gap: 2.537 eV, spread 0.080 (2.592)
gap in the hybrid: 3.865 eV, spread 0.123 (3.950)
mean inverse hole mass: 0.01 per electron mass, spread 0.10 (0.08)
mean inverse electron mass: 0.82 per electron mass, spread 0.03 (0.84)
framework's ε∞: 4.46, over 4.0% of the weight

Polymorph F1 at 1800 K: F1-20 93%, F1-3 4.4%, F1-5 1.8%, F1-1 1.2%. That is 1.2 effective orderings, and DFT moved 12% of the weight.
volume: 18.84 Å³/atom, spread 0.12 (18.89)
r²SCAN+rVV10 gap: 2.409 eV, spread 0.059 (2.436)
r²SCAN+rVV10 direct gap: 2.514 eV, spread 0.052 (2.537)
gap in the hybrid: 3.829 eV, spread 0.082 (3.865)
mean inverse hole mass: -0.02 per electron mass, spread 0.07 (0.01) (negative, so the band's curvature isn't resolved)
mean inverse electron mass: 0.81 per electron mass, spread 0.02 (0.82)
framework's ε∞: 4.46, over 1.2% of the weight

Polymorph S21 at 100 K, from its state S4 alone, its lowest in free energy:
volume: 19.77 Å³/atom
r²SCAN+rVV10 gap: 2.687 eV
r²SCAN+rVV10 direct gap: 2.724 eV
gap in the hybrid: 4.040 eV
mean inverse hole mass: 0.29 per electron mass
mean inverse electron mass: 0.13 per electron mass

Polymorph S21 at 200 K, from its state S4 alone, its lowest in free energy:
volume: 19.77 Å³/atom
r²SCAN+rVV10 gap: 2.687 eV
r²SCAN+rVV10 direct gap: 2.724 eV
gap in the hybrid: 4.040 eV
mean inverse hole mass: 0.29 per electron mass
mean inverse electron mass: 0.13 per electron mass

Polymorph S21 at 300 K, from its state S21 alone, its lowest in free energy:
volume: 19.78 Å³/atom
r²SCAN+rVV10 gap: 2.693 eV
r²SCAN+rVV10 direct gap: 2.747 eV
gap in the hybrid: 4.048 eV
mean inverse hole mass: 0.33 per electron mass
mean inverse electron mass: 0.45 per electron mass

Polymorph S21 at 450 K, from its state S21 alone, its lowest in free energy:
volume: 19.78 Å³/atom
r²SCAN+rVV10 gap: 2.693 eV
r²SCAN+rVV10 direct gap: 2.747 eV
gap in the hybrid: 4.048 eV
mean inverse hole mass: 0.33 per electron mass
mean inverse electron mass: 0.45 per electron mass

Polymorph S21 at 600 K, from its state S21 alone, its lowest in free energy:
volume: 19.78 Å³/atom
r²SCAN+rVV10 gap: 2.693 eV
r²SCAN+rVV10 direct gap: 2.747 eV
gap in the hybrid: 4.048 eV
mean inverse hole mass: 0.33 per electron mass
mean inverse electron mass: 0.45 per electron mass

Polymorph S21 at 750 K, from its state S21 alone, its lowest in free energy:
volume: 19.78 Å³/atom
r²SCAN+rVV10 gap: 2.693 eV
r²SCAN+rVV10 direct gap: 2.747 eV
gap in the hybrid: 4.048 eV
mean inverse hole mass: 0.33 per electron mass
mean inverse electron mass: 0.45 per electron mass

Polymorph S21 at 900 K, from its state S21 alone, its lowest in free energy:
volume: 19.78 Å³/atom
r²SCAN+rVV10 gap: 2.693 eV
r²SCAN+rVV10 direct gap: 2.747 eV
gap in the hybrid: 4.048 eV
mean inverse hole mass: 0.33 per electron mass
mean inverse electron mass: 0.45 per electron mass

Polymorph S21 at 1050 K, from its state S21 alone, its lowest in free energy:
volume: 19.78 Å³/atom
r²SCAN+rVV10 gap: 2.693 eV
r²SCAN+rVV10 direct gap: 2.747 eV
gap in the hybrid: 4.048 eV
mean inverse hole mass: 0.33 per electron mass
mean inverse electron mass: 0.45 per electron mass

Polymorph S21 at 1200 K, from its state S21 alone, its lowest in free energy:
volume: 19.78 Å³/atom
r²SCAN+rVV10 gap: 2.693 eV
r²SCAN+rVV10 direct gap: 2.747 eV
gap in the hybrid: 4.048 eV
mean inverse hole mass: 0.33 per electron mass
mean inverse electron mass: 0.45 per electron mass

Polymorph S21 at 1500 K, from its state S21 alone, its lowest in free energy:
volume: 19.78 Å³/atom
r²SCAN+rVV10 gap: 2.693 eV
r²SCAN+rVV10 direct gap: 2.747 eV
gap in the hybrid: 4.048 eV
mean inverse hole mass: 0.33 per electron mass
mean inverse electron mass: 0.45 per electron mass

Polymorph S21 at 1800 K, from its state S21 alone, its lowest in free energy:
volume: 19.78 Å³/atom
r²SCAN+rVV10 gap: 2.693 eV
r²SCAN+rVV10 direct gap: 2.747 eV
gap in the hybrid: 4.048 eV
mean inverse hole mass: 0.33 per electron mass
mean inverse electron mass: 0.45 per electron mass

Polymorph S6 at 100 K, from its state S6 alone, its lowest in free energy:
volume: 19.77 Å³/atom
r²SCAN+rVV10 gap: 2.675 eV
r²SCAN+rVV10 direct gap: 2.689 eV
gap in the hybrid: 4.048 eV
mean inverse hole mass: 0.34 per electron mass
mean inverse electron mass: -0.26 per electron mass (negative, so the band's curvature isn't resolved)

Polymorph S6 at 200 K, from its state S6 alone, its lowest in free energy:
volume: 19.77 Å³/atom
r²SCAN+rVV10 gap: 2.675 eV
r²SCAN+rVV10 direct gap: 2.689 eV
gap in the hybrid: 4.048 eV
mean inverse hole mass: 0.34 per electron mass
mean inverse electron mass: -0.26 per electron mass (negative, so the band's curvature isn't resolved)

Polymorph S6 at 300 K, from its state S6 alone, its lowest in free energy:
volume: 19.77 Å³/atom
r²SCAN+rVV10 gap: 2.675 eV
r²SCAN+rVV10 direct gap: 2.689 eV
gap in the hybrid: 4.048 eV
mean inverse hole mass: 0.34 per electron mass
mean inverse electron mass: -0.26 per electron mass (negative, so the band's curvature isn't resolved)

Polymorph S6 at 450 K, from its state S30 alone, its lowest in free energy:
volume: 19.74 Å³/atom
r²SCAN+rVV10 gap: 2.700 eV
r²SCAN+rVV10 direct gap: 2.793 eV
gap in the hybrid: 4.068 eV
mean inverse hole mass: 0.13 per electron mass
mean inverse electron mass: 0.40 per electron mass

Polymorph S6 at 600 K, from its state S30 alone, its lowest in free energy:
volume: 19.74 Å³/atom
r²SCAN+rVV10 gap: 2.700 eV
r²SCAN+rVV10 direct gap: 2.793 eV
gap in the hybrid: 4.068 eV
mean inverse hole mass: 0.13 per electron mass
mean inverse electron mass: 0.40 per electron mass

Polymorph S6 at 750 K, from its state S30 alone, its lowest in free energy:
volume: 19.74 Å³/atom
r²SCAN+rVV10 gap: 2.700 eV
r²SCAN+rVV10 direct gap: 2.793 eV
gap in the hybrid: 4.068 eV
mean inverse hole mass: 0.13 per electron mass
mean inverse electron mass: 0.40 per electron mass

Polymorph S6 at 900 K, from its state S30 alone, its lowest in free energy:
volume: 19.74 Å³/atom
r²SCAN+rVV10 gap: 2.700 eV
r²SCAN+rVV10 direct gap: 2.793 eV
gap in the hybrid: 4.068 eV
mean inverse hole mass: 0.13 per electron mass
mean inverse electron mass: 0.40 per electron mass

Polymorph S6 at 1050 K, from its state S30 alone, its lowest in free energy:
volume: 19.74 Å³/atom
r²SCAN+rVV10 gap: 2.700 eV
r²SCAN+rVV10 direct gap: 2.793 eV
gap in the hybrid: 4.068 eV
mean inverse hole mass: 0.13 per electron mass
mean inverse electron mass: 0.40 per electron mass

Polymorph S6 at 1200 K, from its state S30 alone, its lowest in free energy:
volume: 19.74 Å³/atom
r²SCAN+rVV10 gap: 2.700 eV
r²SCAN+rVV10 direct gap: 2.793 eV
gap in the hybrid: 4.068 eV
mean inverse hole mass: 0.13 per electron mass
mean inverse electron mass: 0.40 per electron mass

Polymorph S6 at 1500 K, from its state S30 alone, its lowest in free energy:
volume: 19.74 Å³/atom
r²SCAN+rVV10 gap: 2.700 eV
r²SCAN+rVV10 direct gap: 2.793 eV
gap in the hybrid: 4.068 eV
mean inverse hole mass: 0.13 per electron mass
mean inverse electron mass: 0.40 per electron mass

Polymorph S6 at 1800 K, from its state S30 alone, its lowest in free energy:
volume: 19.74 Å³/atom
r²SCAN+rVV10 gap: 2.700 eV
r²SCAN+rVV10 direct gap: 2.793 eV
gap in the hybrid: 4.068 eV
mean inverse hole mass: 0.13 per electron mass
mean inverse electron mass: 0.40 per electron mass

Polymorph S20, which is taken as one ordered structure:
volume: 19.73 Å³/atom
r²SCAN+rVV10 gap: 2.674 eV
r²SCAN+rVV10 direct gap: 2.733 eV
gap in the hybrid: 4.055 eV
mean inverse hole mass: 0.22 per electron mass
mean inverse electron mass: 0.46 per electron mass

Polymorph S28, which is taken as one ordered structure:
volume: 19.78 Å³/atom
r²SCAN+rVV10 gap: 2.679 eV
r²SCAN+rVV10 direct gap: 2.751 eV
gap in the hybrid: 4.037 eV
mean inverse hole mass: 0.28 per electron mass
mean inverse electron mass: -0.08 per electron mass (negative, so the band's curvature isn't resolved)

Polymorph S34, which is taken as one ordered structure:
volume: 19.77 Å³/atom
r²SCAN+rVV10 gap: 2.719 eV
r²SCAN+rVV10 direct gap: 2.737 eV
gap in the hybrid: 4.074 eV
mean inverse hole mass: 0.25 per electron mass
mean inverse electron mass: 0.19 per electron mass

Polymorph S40, which is taken as one ordered structure:
volume: 19.75 Å³/atom
r²SCAN+rVV10 gap: 2.735 eV
r²SCAN+rVV10 direct gap: 2.763 eV
gap in the hybrid: 4.107 eV
mean inverse hole mass: 0.20 per electron mass
mean inverse electron mass: 0.15 per electron mass

Polymorph S51, which is taken as one ordered structure:
volume: 19.77 Å³/atom
r²SCAN+rVV10 gap: 2.695 eV
r²SCAN+rVV10 direct gap: 2.724 eV
gap in the hybrid: 4.059 eV
mean inverse hole mass: 0.13 per electron mass
mean inverse electron mass: 0.14 per electron mass

Polymorph S60, which is taken as one ordered structure:
volume: 19.76 Å³/atom
r²SCAN+rVV10 gap: 2.718 eV
r²SCAN+rVV10 direct gap: 2.776 eV
gap in the hybrid: 4.064 eV
mean inverse hole mass: 0.21 per electron mass
mean inverse electron mass: -0.17 per electron mass (negative, so the band's curvature isn't resolved)

Polymorph S161, which is taken as one ordered structure:
volume: 18.68 Å³/atom
r²SCAN+rVV10 gap: 3.107 eV
r²SCAN+rVV10 direct gap: 3.309 eV
gap in the hybrid: 4.649 eV
mean inverse hole mass: 0.43 per electron mass
mean inverse electron mass: 0.88 per electron mass

Polymorph S250, which is taken as one ordered structure:
volume: 18.03 Å³/atom
r²SCAN+rVV10 gap: 2.221 eV
r²SCAN+rVV10 direct gap: 2.448 eV
gap in the hybrid: 3.663 eV
mean inverse hole mass: 0.50 per electron mass
mean inverse electron mass: 1.19 per electron mass

Polymorph S409, which is taken as one ordered structure:
volume: 19.17 Å³/atom
r²SCAN+rVV10 gap: 2.513 eV
r²SCAN+rVV10 direct gap: 2.728 eV
gap in the hybrid: 4.021 eV
mean inverse hole mass: 0.55 per electron mass
mean inverse electron mass: 1.09 per electron mass

The average r²SCAN+rVV10 gap of polymorph F1 at 300 K, as each ordering's share times its value:
F1-1: 0.9884 × 2.635 = 2.6046
F1-3: 0.0094 × 2.612 = 0.0246
F1-20: 0.0020 × 2.393 = 0.0048
The sum is 2.6341 over shares of 0.9998, which gives 2.634 eV.

The average r²SCAN+rVV10 gap of polymorph F1 at 900 K, as each ordering's share times its value:
F1-20: 0.4563 × 2.393 = 1.0918
F1-3: 0.2551 × 2.612 = 0.6664
F1-1: 0.2392 × 2.635 = 0.6303
F1-5: 0.0494 × 2.620 = 0.1294
The sum is 2.5180 over shares of 1.0000, which gives 2.518 eV.

The mean density of states of polymorph F1 at 300 K, per eV and atom, every 0.2 eV from -8 eV, with each ordering's valence top or Fermi level at 0:
0.00 0.00 0.00 0.01 0.22 0.89 1.18 1.60 1.17 1.22 1.13 0.10 0.00 0.00 0.00 0.00 0.00 0.00 0.00 0.13 0.49 0.23 0.15 0.13 0.14 0.08 0.51 1.00 0.81 0.82 1.40 1.31 0.82 0.99 1.18 1.47 1.40 0.69 0.17 0.77 0.32 0.01 0.00 0.00 0.00 0.00 0.00 0.00 0.00 0.00 0.00 0.00 0.00 0.03 0.10 0.28 0.47 0.34 0.17 0.27 0.43 0.32 0.19 0.27 0.42 0.50 0.63 0.55 0.47 0.47 0.24 0.54 0.53 0.36 0.68 0.73 0.55

The mean density of states of polymorph F1 at 900 K, per eV and atom, every 0.2 eV from -8 eV, with each ordering's valence top or Fermi level at 0:
0.00 0.00 0.09 0.28 0.60 1.08 1.19 1.44 1.29 0.87 0.61 0.06 0.00 0.00 0.00 0.00 0.00 0.11 0.16 0.14 0.37 0.20 0.13 0.11 0.35 0.46 0.65 0.91 0.85 0.83 1.13 1.16 1.07 1.18 1.31 1.35 0.91 0.51 0.20 0.56 0.32 0.01 0.00 0.00 0.00 0.00 0.00 0.00 0.00 0.00 0.00 0.00 0.01 0.08 0.19 0.31 0.43 0.24 0.17 0.31 0.38 0.36 0.30 0.42 0.50 0.52 0.63 0.55 0.46 0.45 0.40 0.51 0.51 0.47 0.61 0.65 0.52

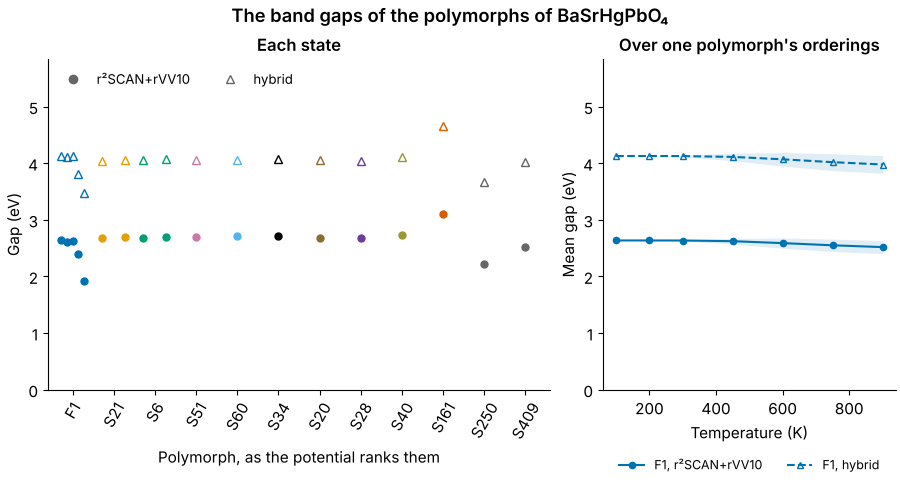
Left, the gaps of each polymorph's states that have DFT, with the hybrid's as triangles; in r²SCAN+rVV10 F1 has 1.93 to 2.64 eV, counting the cell that began quasirandom. Right, each polymorph with shared sites averaged over its own static orderings alone, with their spread shaded. In r²SCAN+rVV10 F1 has 2.63 eV at 300 K and 2.52 at 900 K.

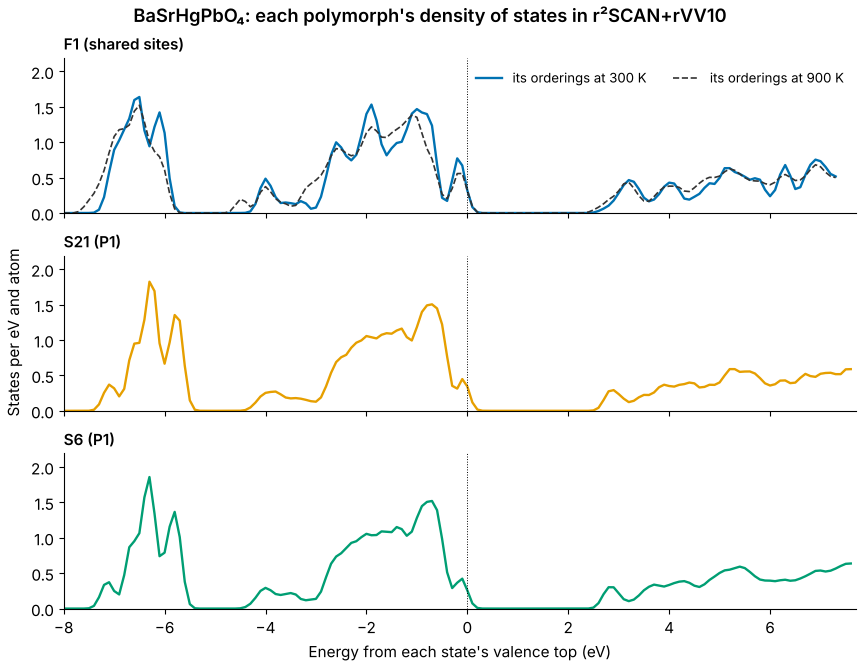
The density of states of F1, S21 and S6, the lowest 3 polymorphs in the potential at 300 K that have DFT. F1 is averaged over its own static orderings, as weighted at 300 and 900 K. Each state's valence top is put at 0, and each is smeared by 0.1 eV.
